# The melt: density, structure, diffusion and viscosity: SrCuHg3Au2I12, polymorph S514

The nominal charges in SrCuHg3Au2I12 are Sr +2, Cu +2, Hg +2, Au +1 and I -1.

Classical molecular dynamics of the melt in a learned interatomic potential, with diffusion from mean squared displacements and viscosity from the Green–Kubo relation. A melt has no memory of a polymorph, so this holds for the composition. The box holds 228 atoms for 82 ps, so the melt cannot part into two liquids or lose a gas as a real one might, and diffusion in so small a box is somewhat too slow. The nuclei are classical, and the potential has no explicit electrons.

A box of 228 atoms was melted at 1155 K and drawn out into a cube. Copies were run at 1.05, 1.2 and 1.35 times 560 K, a working value that was set from the runs on polymorph S514 and is not a melting point. Each settled for 12 ps and was measured for 20 ps at zero pressure, and then ran for 50 ps at its mean volume with a weak thermostat. The time step was 3 fs.

A run is left out if it swelled to over 2.5 times the volume of the crystal at rest, as when something boils off, or if its volume drifted steadily by over 6% from the first three tenths of the measured stretch to the last three. So is any run hotter than one that swelled.

| T (K) | Volume over the crystal's | Drift (%) | Kept |
| --- | --- | --- | --- |
| 590 | 1.21 ± 0.01 | 0.9 | yes |
| 670 | 1.26 ± 0.02 | -3.9 | yes |
| 760 | 1.30 ± 0.02 | -2.9 | yes |

At 670 K the volume still changed by over 3%, so the values there are rough.

## Density and heat capacity

The enthalpy is measured from the crystal at rest, whose volume is 36.52 Å³ per atom. Errors are from five blocks, and are doubled, since a melt's blocks are correlated. The density is 1.66054 × 140.512/V, where 140.512 is the mean atomic mass.

| T set (K) | T found (K) | Enthalpy (meV/atom) | V (Å³/atom) | Density (g/cm³) |
| --- | --- | --- | --- | --- |
| 590 | 590 | 212.6 ± 2.9 | 44.23 ± 0.50 | 5.276 ± 0.059 |
| 670 | 667 | 242.4 ± 3.1 | 45.83 ± 0.80 | 5.091 ± 0.089 |
| 760 | 758 | 275.5 ± 6.3 | 47.56 ± 0.84 | 4.906 ± 0.086 |

A melt that is still settling, or boiling, shows a drift. These are successive tenths of each measured stretch, as the enthalpy and V.

| Tenth | 590 K | 670 K | 760 K |
| --- | --- | --- | --- |
| 1 | 216.2, 44.78 | 245.3, 45.90 | 285.0, 47.81 |
| 2 | 208.4, 44.31 | 247.8, 47.02 | 276.1, 47.56 |
| 3 | 204.5, 43.58 | 242.8, 47.33 | 273.7, 48.15 |
| 4 | 214.4, 43.87 | 237.3, 46.16 | 270.7, 47.91 |
| 5 | 220.9, 44.55 | 249.3, 46.32 | 283.2, 48.26 |
| 6 | 208.2, 44.13 | 241.9, 45.92 | 287.2, 49.19 |
| 7 | 209.9, 43.14 | 240.7, 44.84 | 270.7, 47.41 |
| 8 | 209.4, 44.06 | 237.8, 44.38 | 265.5, 46.86 |
| 9 | 219.0, 45.04 | 239.4, 44.99 | 274.6, 46.71 |
| 10 | 214.8, 44.79 | 241.3, 45.43 | 268.8, 45.77 |

A straight line's slope is Σ (T − T̄) y / Σ (T − T̄)², with the temperatures found, and its error is from the points' errors or their scatter, whichever is larger. With y = ln V the expansion is 6.11/14145 = 432 ± 126 × 10⁻⁶/K, and with y the enthalpy the heat capacity is 5297/14145 = 0.3745 meV/K per atom, or 4.35 ± 0.49 k.

## Structure

g(r) is the density of one element's atoms at a distance r from another's, over their mean density. It was gathered in steps of 0.05 Å, and is printed in steps of 0.1 Å from the first that isn't empty.

At 590 K:

| r (Å) | Cu–Cu | Cu–Sr | Cu–I | Cu–Au | Cu–Hg | Sr–Sr | Sr–I | Sr–Au | Sr–Hg | I–I | I–Au | I–Hg | Au–Au | Au–Hg | Hg–Hg |
| --- | --- | --- | --- | --- | --- | --- | --- | --- | --- | --- | --- | --- | --- | --- | --- |
| 2.25 | 0 | 0 | 0.08 | 0 | 0 | 0 | 0 | 0 | 0 | 0 | 0 | 0 | 0 | 0 | 0 |
| 2.35 | 0.78 | 0 | 1.43 | 0.12 | 0.03 | 0 | 0 | 0 | 0 | 0 | 0.07 | 0 | 0 | 0 | 0 |
| 2.45 | 1.61 | 0 | 4.56 | 1.13 | 0.02 | 0 | 0 | 0 | 0 | 0 | 1.92 | 0.59 | 0.11 | 0 | 0 |
| 2.55 | 1.32 | 0 | 7.06 | 2.94 | 0.09 | 0 | 0 | 0 | 0 | 0.05 | 6.85 | 3.93 | 0.70 | 0 | 0 |
| 2.65 | 1.73 | 0 | 5.57 | 4.15 | 0.27 | 0 | 0 | 0 | 0 | 0.13 | 5.74 | 6.16 | 2.15 | 0.18 | 0 |
| 2.75 | 3.04 | 0.06 | 3.65 | 4.18 | 0.45 | 0 | 0 | 0 | 0 | 0.13 | 2.15 | 4.61 | 3.96 | 0.44 | 0 |
| 2.85 | 2.17 | 0 | 2.20 | 3.78 | 0.32 | 0 | 0.03 | 0.05 | 0 | 0.10 | 0.77 | 2.47 | 4.90 | 0.56 | 0 |
| 2.95 | 1.72 | 0.15 | 1.19 | 3.05 | 0.54 | 0 | 0.35 | 0.12 | 0 | 0.05 | 0.41 | 1.47 | 3.67 | 0.66 | 0 |
| 3.05 | 2.63 | 0.23 | 0.76 | 2.03 | 0.64 | 0 | 1.85 | 0.83 | 0 | 0.03 | 0.43 | 1.09 | 2.79 | 0.57 | 0.02 |
| 3.15 | 1.33 | 0.22 | 0.56 | 2.16 | 0.72 | 0 | 4.56 | 1.31 | 0 | 0.03 | 0.43 | 0.88 | 2.55 | 0.54 | 0.03 |
| 3.25 | 0.75 | 0.83 | 0.44 | 1.79 | 0.85 | 0 | 6.06 | 1.43 | 0.03 | 0.04 | 0.54 | 0.82 | 2.20 | 0.53 | 0.11 |
| 3.35 | 1.10 | 0.66 | 0.38 | 1.50 | 0.85 | 0 | 5.90 | 1.72 | 0.01 | 0.06 | 0.70 | 0.80 | 1.66 | 0.48 | 0.12 |
| 3.45 | 1.32 | 1.07 | 0.40 | 1.50 | 1.03 | 0 | 4.28 | 1.84 | 0.06 | 0.13 | 0.80 | 0.79 | 1.47 | 0.54 | 0.16 |
| 3.55 | 1.40 | 1.35 | 0.37 | 1.14 | 1.08 | 0 | 2.93 | 2.55 | 0.22 | 0.32 | 0.88 | 0.77 | 1.53 | 0.71 | 0.38 |
| 3.65 | 0.86 | 1.94 | 0.33 | 1.57 | 1.38 | 0 | 1.92 | 1.99 | 0.23 | 0.57 | 0.90 | 0.71 | 1.45 | 0.71 | 0.53 |
| 3.75 | 1.00 | 1.93 | 0.39 | 1.53 | 1.34 | 0 | 1.24 | 1.88 | 0.43 | 0.88 | 1.01 | 0.76 | 1.19 | 0.73 | 0.59 |
| 3.85 | 1.07 | 2.25 | 0.40 | 1.28 | 1.21 | 0 | 0.84 | 1.72 | 0.57 | 1.26 | 1.11 | 0.74 | 1.50 | 0.84 | 0.81 |
| 3.95 | 1.29 | 1.74 | 0.44 | 1.28 | 1.36 | 0.11 | 0.62 | 1.87 | 0.65 | 1.59 | 1.06 | 0.71 | 1.33 | 0.93 | 0.84 |
| 4.05 | 0.91 | 2.30 | 0.44 | 1.34 | 1.34 | 0.16 | 0.54 | 1.69 | 1.02 | 1.93 | 1.08 | 0.66 | 1.29 | 0.85 | 1.14 |
| 4.15 | 1.32 | 2.04 | 0.60 | 1.01 | 1.21 | 0.21 | 0.42 | 1.44 | 1.13 | 2.11 | 1.01 | 0.71 | 1.22 | 0.90 | 1.06 |
| 4.25 | 1.46 | 2.24 | 0.69 | 1.09 | 1.23 | 0.63 | 0.31 | 1.42 | 1.34 | 2.20 | 0.95 | 0.71 | 0.99 | 0.82 | 1.38 |
| 4.35 | 1.12 | 1.74 | 0.81 | 0.89 | 1.14 | 1.06 | 0.31 | 1.23 | 1.44 | 2.27 | 0.90 | 0.74 | 0.93 | 0.86 | 1.25 |
| 4.45 | 1.37 | 1.76 | 0.77 | 1.04 | 1.05 | 1.64 | 0.32 | 1.46 | 1.43 | 2.15 | 0.89 | 0.71 | 0.79 | 0.85 | 1.38 |
| 4.55 | 0.89 | 1.29 | 0.87 | 0.73 | 1.14 | 1.27 | 0.31 | 1.01 | 1.52 | 2.02 | 0.88 | 0.75 | 0.99 | 0.80 | 1.22 |
| 4.65 | 1.02 | 1.38 | 0.83 | 0.67 | 0.84 | 2.56 | 0.33 | 0.99 | 1.60 | 1.81 | 0.75 | 0.74 | 0.62 | 0.80 | 1.09 |
| 4.75 | 1.01 | 1.58 | 0.89 | 0.82 | 0.65 | 3.08 | 0.32 | 1.09 | 1.59 | 1.63 | 0.85 | 0.76 | 0.86 | 0.71 | 1.05 |
| 4.85 | 1.08 | 1.66 | 1.05 | 0.72 | 0.67 | 3.47 | 0.33 | 0.90 | 1.27 | 1.49 | 0.85 | 0.84 | 0.61 | 0.79 | 1.10 |
| 4.95 | 1.00 | 1.13 | 0.99 | 0.73 | 0.65 | 4.02 | 0.37 | 0.78 | 1.21 | 1.43 | 0.82 | 0.80 | 0.70 | 0.73 | 1.07 |
| 5.05 | 0.79 | 1.29 | 1.01 | 0.90 | 0.69 | 3.62 | 0.42 | 0.82 | 1.29 | 1.38 | 0.85 | 0.82 | 0.80 | 0.76 | 0.99 |
| 5.15 | 0.66 | 1.14 | 0.94 | 0.80 | 0.63 | 3.58 | 0.47 | 0.70 | 1.05 | 1.33 | 0.94 | 0.86 | 0.88 | 0.72 | 0.89 |
| 5.25 | 0.61 | 0.94 | 0.96 | 1.00 | 0.76 | 2.51 | 0.55 | 0.72 | 0.83 | 1.04 | 0.92 | 0.89 | 0.88 | 0.79 | 0.87 |
| 5.35 | 0.83 | 0.92 | 1.05 | 0.99 | 0.74 | 2.64 | 0.63 | 0.64 | 0.99 | 0.83 | 0.97 | 0.91 | 1.00 | 0.77 | 0.97 |
| 5.45 | 0.83 | 0.83 | 1.08 | 0.89 | 0.72 | 2.30 | 0.68 | 0.55 | 0.92 | 0.69 | 1.02 | 0.94 | 0.92 | 0.85 | 0.96 |
| 5.55 | 0.77 | 0.87 | 1.07 | 0.95 | 0.83 | 2.42 | 0.72 | 0.65 | 0.81 | 0.62 | 1.01 | 0.96 | 0.78 | 0.82 | 0.91 |
| 5.65 | 0.69 | 0.73 | 1.09 | 1.06 | 0.86 | 1.84 | 0.77 | 0.60 | 0.76 | 0.59 | 1.02 | 1.01 | 0.93 | 0.90 | 0.90 |
| 5.75 | 0.77 | 0.70 | 1.16 | 0.98 | 0.86 | 1.75 | 0.87 | 0.57 | 0.70 | 0.58 | 1.06 | 1.03 | 1.16 | 0.97 | 0.85 |
| 5.85 | 0.59 | 0.69 | 1.20 | 0.97 | 0.82 | 1.56 | 0.96 | 0.75 | 0.63 | 0.58 | 1.08 | 1.06 | 1.21 | 0.97 | 0.97 |
| 5.95 | 0.67 | 0.64 | 1.16 | 1.00 | 0.83 | 1.46 | 0.96 | 0.77 | 0.83 | 0.61 | 1.08 | 1.12 | 1.13 | 0.98 | 0.82 |

At 670 K:

| r (Å) | Cu–Cu | Cu–Sr | Cu–I | Cu–Au | Cu–Hg | Sr–Sr | Sr–I | Sr–Au | Sr–Hg | I–I | I–Au | I–Hg | Au–Au | Au–Hg | Hg–Hg |
| --- | --- | --- | --- | --- | --- | --- | --- | --- | --- | --- | --- | --- | --- | --- | --- |
| 2.25 | 0.36 | 0 | 0.17 | 0 | 0 | 0 | 0 | 0 | 0 | 0 | 0 | 0 | 0 | 0 | 0 |
| 2.35 | 0.65 | 0 | 1.72 | 0.16 | 0 | 0 | 0 | 0 | 0 | 0 | 0.15 | 0.01 | 0 | 0 | 0 |
| 2.45 | 0.61 | 0 | 5.40 | 0.95 | 0 | 0 | 0 | 0 | 0 | 0 | 2.30 | 0.71 | 0 | 0.01 | 0 |
| 2.55 | 1.54 | 0 | 6.48 | 2.48 | 0.12 | 0 | 0 | 0 | 0 | 0.04 | 6.86 | 4.15 | 0.17 | 0.12 | 0 |
| 2.65 | 1.55 | 0 | 5.14 | 3.49 | 0.17 | 0 | 0 | 0 | 0 | 0.20 | 5.60 | 6.08 | 1.22 | 0.53 | 0 |
| 2.75 | 1.33 | 0 | 3.31 | 4.09 | 0.34 | 0 | 0 | 0 | 0 | 0.19 | 2.25 | 4.38 | 1.65 | 0.72 | 0 |
| 2.85 | 2.78 | 0 | 1.91 | 3.47 | 0.30 | 0 | 0.12 | 0.17 | 0 | 0.09 | 0.81 | 2.63 | 2.65 | 1.08 | 0 |
| 2.95 | 1.25 | 0.16 | 1.13 | 2.56 | 0.51 | 0 | 0.59 | 0.44 | 0 | 0.04 | 0.46 | 1.71 | 2.01 | 0.96 | 0.01 |
| 3.05 | 1.08 | 0.34 | 0.76 | 2.33 | 0.49 | 0 | 2.19 | 0.73 | 0 | 0.03 | 0.39 | 1.11 | 1.96 | 0.87 | 0.02 |
| 3.15 | 1.19 | 1.15 | 0.66 | 2.09 | 0.63 | 0 | 4.38 | 1.30 | 0 | 0.04 | 0.47 | 0.88 | 1.40 | 1.02 | 0.04 |
| 3.25 | 0.60 | 1.03 | 0.57 | 1.75 | 0.86 | 0 | 5.63 | 1.85 | 0 | 0.04 | 0.47 | 0.84 | 1.46 | 0.80 | 0.08 |
| 3.35 | 0.98 | 1.65 | 0.47 | 1.48 | 0.55 | 0 | 5.73 | 1.92 | 0.04 | 0.08 | 0.58 | 0.80 | 1.32 | 1.04 | 0.16 |
| 3.45 | 1.30 | 2.10 | 0.45 | 1.39 | 0.75 | 0 | 4.06 | 1.74 | 0.04 | 0.17 | 0.69 | 0.77 | 1.49 | 0.96 | 0.30 |
| 3.55 | 1.44 | 2.20 | 0.44 | 1.68 | 0.85 | 0 | 3.04 | 1.71 | 0.11 | 0.33 | 0.81 | 0.72 | 1.10 | 0.99 | 0.39 |
| 3.65 | 1.16 | 2.42 | 0.46 | 1.33 | 1.05 | 0 | 2.06 | 1.93 | 0.22 | 0.59 | 0.89 | 0.75 | 1.25 | 1.08 | 0.48 |
| 3.75 | 1.36 | 2.43 | 0.56 | 1.13 | 1.37 | 0.06 | 1.34 | 1.71 | 0.34 | 0.90 | 0.99 | 0.76 | 1.16 | 1.09 | 0.73 |
| 3.85 | 1.22 | 2.17 | 0.57 | 0.98 | 1.54 | 0.06 | 0.89 | 1.79 | 0.53 | 1.23 | 0.93 | 0.76 | 1.06 | 1.34 | 0.71 |
| 3.95 | 1.69 | 2.01 | 0.47 | 1.14 | 1.50 | 0.06 | 0.73 | 1.59 | 0.54 | 1.58 | 1.07 | 0.71 | 1.09 | 1.21 | 0.85 |
| 4.05 | 1.00 | 2.64 | 0.53 | 1.14 | 1.41 | 0.39 | 0.55 | 1.37 | 0.75 | 1.84 | 1.04 | 0.71 | 1.04 | 1.16 | 0.99 |
| 4.15 | 1.05 | 2.06 | 0.73 | 0.99 | 1.36 | 0.63 | 0.44 | 1.61 | 0.77 | 2.00 | 1.02 | 0.71 | 0.86 | 1.24 | 1.06 |
| 4.25 | 1.27 | 2.34 | 0.64 | 1.20 | 1.26 | 0.95 | 0.42 | 1.94 | 1.06 | 2.09 | 0.98 | 0.73 | 0.77 | 1.18 | 1.13 |
| 4.35 | 0.72 | 1.90 | 0.76 | 0.96 | 1.28 | 1.72 | 0.34 | 1.73 | 1.22 | 2.09 | 0.97 | 0.73 | 0.84 | 1.05 | 1.18 |
| 4.45 | 1.15 | 1.90 | 0.77 | 0.69 | 1.12 | 1.57 | 0.40 | 1.76 | 0.99 | 2.00 | 0.94 | 0.76 | 0.79 | 0.94 | 1.28 |
| 4.55 | 0.70 | 1.60 | 0.72 | 0.79 | 1.24 | 1.84 | 0.34 | 1.38 | 1.28 | 1.89 | 0.94 | 0.70 | 0.55 | 0.84 | 1.20 |
| 4.65 | 0.80 | 1.77 | 0.84 | 0.75 | 0.94 | 2.90 | 0.36 | 1.66 | 1.26 | 1.78 | 0.92 | 0.76 | 0.61 | 0.85 | 1.27 |
| 4.75 | 1.00 | 1.61 | 0.89 | 0.83 | 0.99 | 2.58 | 0.38 | 1.20 | 1.08 | 1.67 | 0.87 | 0.73 | 0.50 | 0.85 | 1.09 |
| 4.85 | 0.62 | 1.59 | 0.89 | 0.64 | 0.81 | 3.06 | 0.40 | 1.38 | 1.20 | 1.49 | 0.91 | 0.76 | 0.57 | 0.84 | 1.05 |
| 4.95 | 0.74 | 1.35 | 0.95 | 0.68 | 0.82 | 3.19 | 0.44 | 1.10 | 1.09 | 1.44 | 0.93 | 0.79 | 0.67 | 0.80 | 1.02 |
| 5.05 | 0.86 | 1.57 | 0.94 | 0.61 | 0.87 | 3.81 | 0.43 | 1.13 | 1.11 | 1.41 | 0.87 | 0.81 | 0.72 | 0.86 | 1.03 |
| 5.15 | 0.45 | 1.29 | 0.98 | 0.78 | 0.78 | 3.40 | 0.48 | 1.05 | 1.03 | 1.34 | 0.87 | 0.88 | 0.72 | 0.77 | 1.12 |
| 5.25 | 0.59 | 1.44 | 1.01 | 0.71 | 0.66 | 2.97 | 0.55 | 0.92 | 0.96 | 1.13 | 0.92 | 0.89 | 0.65 | 0.78 | 0.92 |
| 5.35 | 0.35 | 1.25 | 1.08 | 0.84 | 0.85 | 2.51 | 0.58 | 0.75 | 0.83 | 0.89 | 0.99 | 0.87 | 0.74 | 0.82 | 1.10 |
| 5.45 | 0.61 | 1.16 | 1.03 | 0.76 | 0.76 | 2.14 | 0.63 | 0.77 | 0.85 | 0.75 | 0.96 | 0.96 | 0.72 | 0.90 | 0.96 |
| 5.55 | 0.80 | 1.27 | 1.10 | 0.66 | 0.68 | 2.57 | 0.72 | 0.80 | 0.78 | 0.68 | 0.96 | 1.00 | 0.83 | 0.89 | 1.03 |
| 5.65 | 0.80 | 1.34 | 1.13 | 0.83 | 0.81 | 1.97 | 0.79 | 0.75 | 0.71 | 0.64 | 0.98 | 0.99 | 0.83 | 0.91 | 1.08 |
| 5.75 | 0.69 | 1.20 | 1.12 | 0.75 | 0.89 | 2.09 | 0.82 | 0.62 | 0.74 | 0.64 | 0.99 | 1.04 | 0.82 | 0.94 | 0.93 |
| 5.85 | 0.80 | 1.01 | 1.17 | 0.94 | 0.75 | 1.83 | 0.94 | 0.59 | 0.71 | 0.64 | 1.06 | 1.07 | 0.81 | 0.90 | 1.11 |
| 5.95 | 0.82 | 0.99 | 1.21 | 0.80 | 0.79 | 1.49 | 0.91 | 0.85 | 0.58 | 0.65 | 1.12 | 1.11 | 1.07 | 1.07 | 1.10 |

At 760 K:

| r (Å) | Cu–Cu | Cu–Sr | Cu–I | Cu–Au | Cu–Hg | Sr–Sr | Sr–I | Sr–Au | Sr–Hg | I–I | I–Au | I–Hg | Au–Au | Au–Hg | Hg–Hg |
| --- | --- | --- | --- | --- | --- | --- | --- | --- | --- | --- | --- | --- | --- | --- | --- |
| 2.15 | 0.20 | 0 | 0 | 0 | 0 | 0 | 0 | 0 | 0 | 0 | 0 | 0 | 0 | 0 | 0 |
| 2.25 | 0.75 | 0 | 0.21 | 0 | 0 | 0 | 0 | 0 | 0 | 0 | 0 | 0 | 0 | 0 | 0 |
| 2.35 | 0.50 | 0 | 2.10 | 0.38 | 0 | 0 | 0 | 0 | 0 | 0 | 0.19 | 0.04 | 0 | 0 | 0 |
| 2.45 | 1.26 | 0 | 5.32 | 1.69 | 0.10 | 0 | 0 | 0 | 0 | 0 | 2.42 | 1.04 | 0.12 | 0.01 | 0 |
| 2.55 | 2.02 | 0 | 6.73 | 3.40 | 0.19 | 0 | 0 | 0 | 0 | 0.06 | 6.72 | 4.59 | 0.32 | 0.11 | 0 |
| 2.65 | 1.07 | 0 | 5.34 | 4.46 | 0.31 | 0 | 0 | 0 | 0 | 0.19 | 5.45 | 6.17 | 1.72 | 0.32 | 0 |
| 2.75 | 1.25 | 0 | 3.01 | 4.36 | 0.54 | 0 | 0.01 | 0.06 | 0 | 0.19 | 2.42 | 4.21 | 2.40 | 0.60 | 0 |
| 2.85 | 1.63 | 0 | 2.04 | 4.40 | 0.50 | 0 | 0.13 | 0.23 | 0 | 0.09 | 0.99 | 2.30 | 3.11 | 0.65 | 0 |
| 2.95 | 1.40 | 0.27 | 1.24 | 3.26 | 0.65 | 0 | 0.80 | 0.38 | 0 | 0.04 | 0.52 | 1.47 | 2.74 | 0.83 | 0.05 |
| 3.05 | 1.41 | 0.55 | 0.92 | 2.84 | 0.61 | 0 | 2.61 | 1.14 | 0 | 0.04 | 0.50 | 1.04 | 2.38 | 0.61 | 0.06 |
| 3.15 | 0.66 | 0.71 | 0.60 | 2.26 | 0.70 | 0 | 4.56 | 1.23 | 0.03 | 0.03 | 0.56 | 0.87 | 1.76 | 0.82 | 0.03 |
| 3.25 | 1.17 | 1.07 | 0.54 | 2.12 | 0.82 | 0 | 5.46 | 1.34 | 0.01 | 0.06 | 0.65 | 0.84 | 1.48 | 0.55 | 0.11 |
| 3.35 | 0.84 | 1.93 | 0.48 | 1.66 | 0.70 | 0 | 5.05 | 2.34 | 0.11 | 0.11 | 0.67 | 0.81 | 1.62 | 0.68 | 0.17 |
| 3.45 | 1.11 | 1.78 | 0.48 | 1.67 | 0.82 | 0 | 3.92 | 2.10 | 0.08 | 0.20 | 0.73 | 0.80 | 1.27 | 0.69 | 0.32 |
| 3.55 | 0.98 | 2.06 | 0.41 | 1.37 | 1.06 | 0 | 2.94 | 2.55 | 0.19 | 0.37 | 0.83 | 0.82 | 1.27 | 0.70 | 0.44 |
| 3.65 | 0.63 | 2.59 | 0.42 | 1.59 | 1.01 | 0 | 2.02 | 2.31 | 0.18 | 0.64 | 0.87 | 0.74 | 0.92 | 0.75 | 0.49 |
| 3.75 | 0.40 | 2.39 | 0.52 | 1.54 | 0.99 | 0.07 | 1.46 | 2.30 | 0.36 | 0.89 | 0.90 | 0.75 | 1.19 | 0.83 | 0.77 |
| 3.85 | 1.02 | 2.48 | 0.47 | 1.63 | 1.07 | 0.13 | 0.93 | 2.08 | 0.37 | 1.20 | 0.96 | 0.75 | 1.40 | 0.88 | 0.78 |
| 3.95 | 1.09 | 2.84 | 0.51 | 1.24 | 1.10 | 0.12 | 0.76 | 2.18 | 0.77 | 1.53 | 1.02 | 0.75 | 1.26 | 0.86 | 0.91 |
| 4.05 | 0.92 | 2.16 | 0.60 | 1.35 | 1.34 | 0.35 | 0.64 | 2.10 | 0.77 | 1.71 | 1.00 | 0.75 | 1.17 | 0.91 | 1.13 |
| 4.15 | 1.10 | 1.98 | 0.63 | 1.27 | 1.17 | 0.39 | 0.55 | 1.95 | 0.95 | 1.91 | 0.96 | 0.72 | 1.33 | 0.88 | 1.07 |
| 4.25 | 1.31 | 2.11 | 0.64 | 1.14 | 1.06 | 0.73 | 0.45 | 1.62 | 0.99 | 2.01 | 1.01 | 0.68 | 1.20 | 0.81 | 1.19 |
| 4.35 | 1.14 | 1.79 | 0.69 | 1.05 | 1.17 | 1.24 | 0.41 | 1.59 | 1.07 | 2.03 | 0.90 | 0.72 | 0.87 | 0.79 | 1.26 |
| 4.45 | 1.00 | 1.69 | 0.67 | 1.10 | 1.06 | 1.38 | 0.43 | 1.63 | 1.06 | 1.97 | 0.90 | 0.75 | 0.87 | 0.92 | 1.17 |
| 4.55 | 0.78 | 1.96 | 0.77 | 0.74 | 0.98 | 1.92 | 0.38 | 1.54 | 1.16 | 1.81 | 0.96 | 0.71 | 0.89 | 0.74 | 1.28 |
| 4.65 | 0.48 | 1.27 | 0.83 | 0.90 | 1.05 | 2.14 | 0.43 | 1.45 | 1.21 | 1.74 | 0.91 | 0.75 | 0.66 | 0.67 | 1.22 |
| 4.75 | 0.55 | 1.34 | 0.88 | 0.82 | 0.81 | 2.80 | 0.43 | 1.48 | 1.31 | 1.59 | 0.90 | 0.78 | 0.78 | 0.64 | 1.05 |
| 4.85 | 1.04 | 1.56 | 0.96 | 0.82 | 0.90 | 2.57 | 0.48 | 1.66 | 1.09 | 1.52 | 0.91 | 0.82 | 0.88 | 0.69 | 1.12 |
| 4.95 | 0.58 | 1.58 | 0.92 | 0.66 | 0.99 | 3.04 | 0.50 | 1.20 | 1.16 | 1.49 | 0.88 | 0.82 | 0.89 | 0.70 | 1.09 |
| 5.05 | 0.70 | 1.43 | 0.99 | 0.79 | 0.81 | 3.14 | 0.51 | 1.28 | 1.17 | 1.47 | 0.84 | 0.81 | 0.72 | 0.68 | 1.11 |
| 5.15 | 0.93 | 1.41 | 0.94 | 0.88 | 0.81 | 2.77 | 0.52 | 1.09 | 1.04 | 1.38 | 0.91 | 0.82 | 0.88 | 0.73 | 1.12 |
| 5.25 | 0.55 | 1.59 | 1.03 | 0.84 | 0.71 | 2.05 | 0.57 | 1.07 | 1.05 | 1.15 | 0.94 | 0.85 | 0.81 | 0.66 | 1.02 |
| 5.35 | 0.66 | 1.32 | 1.08 | 0.87 | 0.80 | 2.18 | 0.61 | 1.17 | 1.04 | 0.92 | 0.92 | 0.90 | 1.00 | 0.72 | 1.00 |
| 5.45 | 0.70 | 1.34 | 1.04 | 0.97 | 0.74 | 2.00 | 0.64 | 0.95 | 0.88 | 0.79 | 1.01 | 0.93 | 0.88 | 0.78 | 0.94 |
| 5.55 | 0.58 | 1.27 | 1.07 | 0.92 | 0.73 | 1.99 | 0.74 | 0.92 | 0.92 | 0.72 | 0.99 | 0.96 | 0.93 | 0.75 | 1.14 |
| 5.65 | 0.56 | 1.04 | 1.14 | 1.03 | 0.92 | 2.04 | 0.85 | 0.87 | 0.81 | 0.69 | 1.01 | 1.04 | 0.85 | 0.80 | 1.00 |
| 5.75 | 0.65 | 1.13 | 1.08 | 0.82 | 0.83 | 1.80 | 0.91 | 0.91 | 0.77 | 0.69 | 1.07 | 1.04 | 0.94 | 0.80 | 0.99 |
| 5.85 | 1.02 | 1.02 | 1.12 | 0.99 | 0.88 | 1.76 | 0.89 | 0.99 | 0.77 | 0.67 | 1.03 | 1.07 | 1.06 | 0.80 | 0.98 |
| 5.95 | 0.96 | 0.97 | 1.22 | 0.89 | 0.91 | 1.71 | 0.92 | 0.88 | 0.75 | 0.68 | 1.07 | 1.11 | 1.18 | 0.89 | 0.91 |

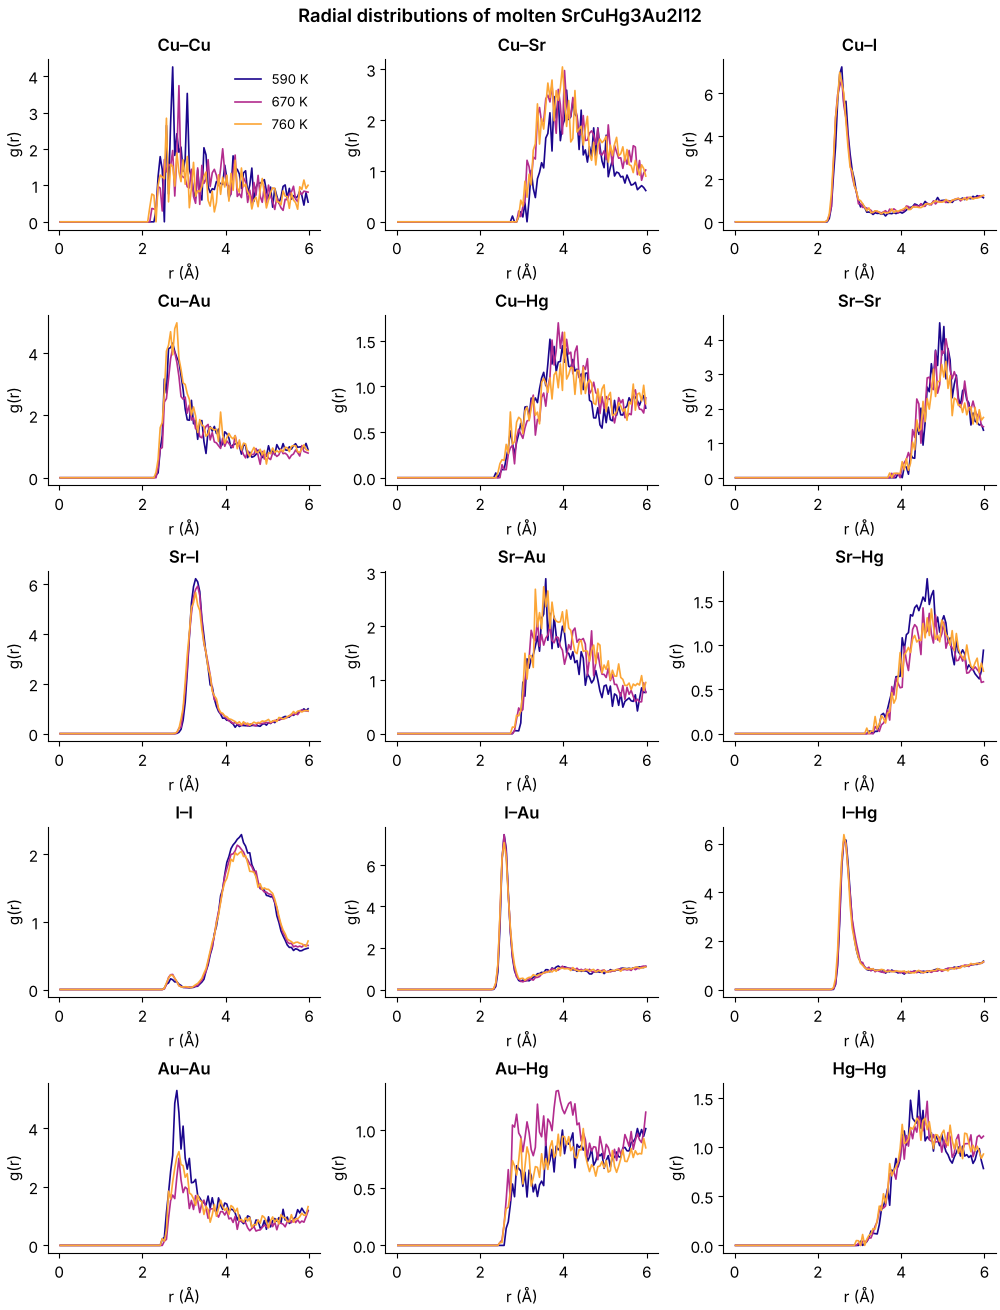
The radial distribution of each pair of elements in molten SrCuHg3Au2I12, at 590, 670 and 760 K.

The number of neighbours is the integral of 4πr²ρ g(r) out to the minimum after the first peak, on the finer steps. A peak under 0.8 doesn't count, and a pair is left out unless g(r), smoothed, then falls to under 1 and under 0.6 of the peak within the range gathered.

| T (K) | Pair | Peak (Å) | Height | Minimum (Å) | Of the second round the first | Of the first round the second |
| --- | --- | --- | --- | --- | --- | --- |
| 590 | Cu–Cu | 2.73 | 4.3 | 3.30 | 0.20 | 0.20 |
| 670 | Cu–Cu | 2.88 | 3.7 | 3.30 | 0.15 | 0.15 |
| 760 | Cu–Cu | 2.58 | 2.8 | 3.70 | 0.20 | 0.20 |
| 590 | Cu–I | 2.58 | 7.2 | 3.65 | 3.76 | 0.31 |
| 670 | Cu–I | 2.58 | 6.6 | 3.55 | 3.54 | 0.29 |
| 760 | Cu–I | 2.53 | 7.0 | 3.60 | 3.54 | 0.30 |
| 590 | Cu–Au | 2.73 | 4.3 | 4.65 | 1.35 | 0.68 |
| 670 | Cu–Au | 2.73 | 4.2 | 4.85 | 1.31 | 0.66 |
| 760 | Cu–Au | 2.83 | 5.0 | 5.00 | 1.59 | 0.79 |
| 590 | Cu–Hg | 3.98 | 1.4 | 4.95 | 1.50 | 0.50 |
| 670 | Cu–Hg | 3.88 | 1.7 | 5.55 | 2.07 | 0.69 |
| 760 | Cu–Hg | 4.03 | 1.6 | 5.55 | 1.91 | 0.64 |
| 590 | Sr–I | 3.28 | 6.2 | 4.35 | 6.70 | 0.56 |
| 670 | Sr–I | 3.33 | 5.9 | 4.65 | 6.94 | 0.58 |
| 760 | Sr–I | 3.28 | 5.7 | 4.60 | 6.69 | 0.56 |
| 590 | Sr–Au | 3.58 | 2.9 | 5.45 | 1.62 | 0.81 |
| 760 | Sr–Au | 3.53 | 2.7 | 5.65 | 2.15 | 1.07 |
| 590 | Sr–Hg | 4.62 | 1.8 | 5.85 | 2.38 | 0.79 |
| 590 | I–I | 4.38 | 2.3 | 5.80 | 11.77 | 11.77 |
| 670 | I–I | 4.28 | 2.1 | 5.75 | 11.18 | 11.18 |
| 590 | I–Au | 2.58 | 7.5 | 3.10 | 0.38 | 2.28 |
| 670 | I–Au | 2.58 | 7.5 | 3.05 | 0.37 | 2.21 |
| 760 | I–Au | 2.58 | 7.1 | 3.10 | 0.37 | 2.22 |
| 590 | I–Hg | 2.62 | 6.2 | 4.10 | 1.12 | 4.46 |
| 670 | I–Hg | 2.62 | 6.1 | 4.10 | 1.10 | 4.38 |
| 760 | I–Hg | 2.62 | 6.4 | 4.25 | 1.14 | 4.56 |
| 590 | Au–Au | 2.83 | 5.3 | 4.90 | 1.47 | 1.47 |
| 670 | Au–Au | 2.88 | 3.0 | 4.80 | 0.96 | 0.96 |
| 760 | Au–Au | 2.88 | 3.2 | 4.70 | 1.07 | 1.07 |

The same integral, out to about a covalent bond's length, shows bonds between elements that were given negative nominal charges, which those charges don't allow for. The crystal's are counted for as many atoms. All runs began from one melt, so any beyond the crystal's may have formed while that was made.

| T (K) | Pair | Within (Å) | Bonds in the box |
| --- | --- | --- | --- |
| crystal at rest | I–I | 3.15 | 0.0 |
| 590 | I–I | 3.15 | 4.9 |
| 670 | I–I | 3.15 | 5.8 |
| 760 | I–I | 3.15 | 5.7 |

## Diffusion

The mean squared displacement of Cu, in Å²:

| Time (ps) | 590 K | 670 K | 760 K |
| --- | --- | --- | --- |
| 0.1 | 0.16 | 0.19 | 0.22 |
| 0.2 | 0.42 | 0.52 | 0.59 |
| 0.3 | 0.71 | 0.90 | 1.01 |
| 0.4 | 0.96 | 1.23 | 1.39 |
| 0.7 | 1.39 | 1.85 | 2.23 |
| 1.2 | 1.99 | 2.73 | 3.39 |
| 1.9 | 2.65 | 3.80 | 4.86 |
| 3.1 | 3.61 | 5.53 | 7.50 |
| 5.0 | 4.71 | 8.27 | 11.77 |
| 7.5 | 6.32 | 12.01 | 17.50 |
| 10.0 | 7.58 | 15.86 | 21.89 |
| 12.5 | 8.36 | 20.02 | 26.56 |
| 15.0 | 9.92 | 23.67 | 31.83 |
| 17.5 | 11.59 | 27.40 | 36.45 |
| 20.0 | 13.50 | 32.47 | 44.14 |

The mean squared displacement of Sr, in Å²:

| Time (ps) | 590 K | 670 K | 760 K |
| --- | --- | --- | --- |
| 0.1 | 0.12 | 0.14 | 0.17 |
| 0.2 | 0.26 | 0.30 | 0.38 |
| 0.3 | 0.36 | 0.42 | 0.55 |
| 0.4 | 0.48 | 0.57 | 0.75 |
| 0.7 | 0.68 | 0.83 | 1.15 |
| 1.2 | 0.94 | 1.17 | 1.69 |
| 1.9 | 1.18 | 1.55 | 2.32 |
| 3.1 | 1.36 | 2.17 | 3.29 |
| 5.0 | 1.70 | 3.09 | 4.80 |
| 7.5 | 2.33 | 4.37 | 7.02 |
| 10.0 | 2.99 | 5.46 | 8.95 |
| 12.5 | 3.76 | 6.73 | 10.82 |
| 15.0 | 4.40 | 8.17 | 12.70 |
| 17.5 | 5.00 | 9.66 | 14.21 |
| 20.0 | 5.13 | 10.95 | 15.42 |

The mean squared displacement of I, in Å²:

| Time (ps) | 590 K | 670 K | 760 K |
| --- | --- | --- | --- |
| 0.1 | 0.09 | 0.10 | 0.12 |
| 0.2 | 0.25 | 0.30 | 0.36 |
| 0.3 | 0.43 | 0.51 | 0.63 |
| 0.4 | 0.59 | 0.71 | 0.88 |
| 0.7 | 0.94 | 1.17 | 1.52 |
| 1.2 | 1.36 | 1.78 | 2.42 |
| 1.9 | 1.75 | 2.39 | 3.45 |
| 3.1 | 2.20 | 3.23 | 5.00 |
| 5.0 | 2.79 | 4.42 | 7.20 |
| 7.5 | 3.39 | 5.96 | 10.10 |
| 10.0 | 4.06 | 7.37 | 12.67 |
| 12.5 | 4.65 | 8.72 | 15.15 |
| 15.0 | 5.24 | 10.11 | 17.96 |
| 17.5 | 5.72 | 11.33 | 20.23 |
| 20.0 | 6.16 | 12.90 | 22.68 |

The mean squared displacement of Au, in Å²:

| Time (ps) | 590 K | 670 K | 760 K |
| --- | --- | --- | --- |
| 0.1 | 0.06 | 0.07 | 0.08 |
| 0.2 | 0.19 | 0.23 | 0.27 |
| 0.3 | 0.36 | 0.44 | 0.53 |
| 0.4 | 0.52 | 0.65 | 0.78 |
| 0.7 | 0.87 | 1.11 | 1.40 |
| 1.2 | 1.25 | 1.65 | 2.22 |
| 1.9 | 1.63 | 2.25 | 3.24 |
| 3.1 | 2.12 | 3.05 | 4.87 |
| 5.0 | 2.87 | 4.16 | 7.47 |
| 7.5 | 3.80 | 5.34 | 10.99 |
| 10.0 | 4.81 | 6.44 | 14.44 |
| 12.5 | 5.93 | 7.70 | 17.88 |
| 15.0 | 6.86 | 8.94 | 21.27 |
| 17.5 | 8.12 | 9.91 | 23.84 |
| 20.0 | 9.04 | 11.19 | 26.84 |

The mean squared displacement of Hg, in Å²:

| Time (ps) | 590 K | 670 K | 760 K |
| --- | --- | --- | --- |
| 0.1 | 0.06 | 0.07 | 0.08 |
| 0.2 | 0.19 | 0.23 | 0.27 |
| 0.3 | 0.38 | 0.45 | 0.54 |
| 0.4 | 0.58 | 0.68 | 0.82 |
| 0.7 | 1.09 | 1.27 | 1.55 |
| 1.2 | 1.59 | 1.92 | 2.44 |
| 1.9 | 2.05 | 2.63 | 3.47 |
| 3.1 | 2.69 | 3.68 | 5.11 |
| 5.0 | 3.56 | 5.02 | 7.62 |
| 7.5 | 4.64 | 6.93 | 10.76 |
| 10.0 | 5.80 | 8.60 | 13.50 |
| 12.5 | 6.59 | 10.45 | 16.05 |
| 15.0 | 7.66 | 12.12 | 18.61 |
| 17.5 | 8.66 | 13.76 | 20.91 |
| 20.0 | 9.62 | 15.53 | 23.61 |

D is a sixth of the slope between a tenth and four tenths of the run, with an error from resampling the atoms. The table has it in 10⁻⁵ cm²/s, which is a tenth of an Å²/ps.

| Element | 590 K | 670 K | 760 K |
| --- | --- | --- | --- |
| Cu | 0.93 ± 0.20 | 2.64 ± 0.28 | 3.44 ± 0.41 |
| Sr | 0.40 ± 0.10 | 0.88 ± 0.17 | 1.19 ± 0.30 |
| I | 0.38 ± 0.03 | 0.92 ± 0.06 | 1.71 ± 0.10 |
| Au | 0.69 ± 0.12 | 0.78 ± 0.09 | 2.15 ± 0.27 |
| Hg | 0.67 ± 0.08 | 1.16 ± 0.14 | 1.74 ± 0.21 |

No ionic conductivity is given for a run that isn't fluid, or in which 3% of the anions or more are bonded to one another.

## Viscosity

The viscosity is V/kT times the integral of a shear stress's correlation with itself. Five independent shear stresses were followed, each in two halves of the run, and the error is the standard error of those ten. The table has the integral in mPa s against its upper limit.

| Limit (ps) | 590 K | 670 K | 760 K |
| --- | --- | --- | --- |
| 0.2 | 0.73 ± 0.07 | 0.74 ± 0.04 | 0.62 ± 0.04 |
| 0.4 | 1.14 ± 0.12 | 1.12 ± 0.09 | 0.86 ± 0.07 |
| 0.6 | 1.43 ± 0.18 | 1.42 ± 0.12 | 1.07 ± 0.11 |
| 0.8 | 1.70 ± 0.24 | 1.65 ± 0.15 | 1.27 ± 0.15 |
| 1.0 | 1.95 ± 0.28 | 1.82 ± 0.20 | 1.37 ± 0.20 |
| 1.2 | 2.10 ± 0.33 | 1.95 ± 0.23 | 1.46 ± 0.22 |
| 1.4 | 2.27 ± 0.38 | 2.04 ± 0.26 | 1.52 ± 0.25 |
| 1.6 | 2.47 ± 0.41 | 2.13 ± 0.28 | 1.57 ± 0.26 |
| 1.8 | 2.62 ± 0.47 | 2.19 ± 0.29 | 1.60 ± 0.28 |
| 2.0 | 2.77 ± 0.53 | 2.28 ± 0.31 | 1.64 ± 0.30 |
| 2.2 | 2.93 ± 0.60 | 2.38 ± 0.34 | 1.68 ± 0.31 |
| 2.4 | 3.09 ± 0.64 | 2.49 ± 0.38 | 1.71 ± 0.32 |
| 2.6 | 3.22 ± 0.68 | 2.56 ± 0.40 | 1.72 ± 0.34 |
| 2.8 | 3.35 ± 0.72 | 2.65 ± 0.44 | 1.73 ± 0.36 |
| 3.0 | 3.44 ± 0.77 | 2.74 ± 0.47 | 1.72 ± 0.38 |
| 3.2 | 3.57 ± 0.83 | 2.81 ± 0.50 | 1.70 ± 0.40 |
| 3.4 | 3.65 ± 0.90 | 2.85 ± 0.54 | 1.69 ± 0.40 |
| 3.6 | 3.75 ± 0.95 | 2.90 ± 0.57 | 1.66 ± 0.40 |
| 3.8 | 3.85 ± 1.01 | 3.02 ± 0.60 | 1.64 ± 0.40 |
| 4.0 | 3.99 ± 1.07 | 3.13 ± 0.63 | 1.58 ± 0.42 |

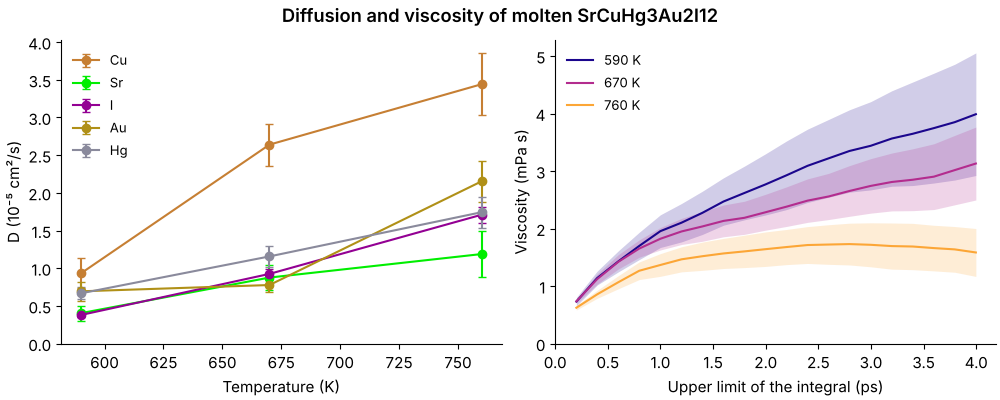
Each element's diffusion coefficient in molten SrCuHg3Au2I12 against temperature (left), and the Green–Kubo integral of its shear stress with its standard error (right). Its noise grows with the limit, so a viscosity is read from the first stretch that rises by under 15%, if there is one, and leaves out any later drift.

Noise grows with the limit, so the value taken is the mean over the first stretch, from 0.6, 1, 1.4 or 2 ps to twice that, in which the integral rises by under 15%. Half that stretch's change is added to its error in quadrature. Failing such a stretch the last is used, and gives only a lower limit if the rise is larger than the error. At 590 K it is over 3.42 ± 1.00 mPa s, from 2 to 4 ps. At 670 K it is over 2.71 ± 0.63 mPa s, from 2 to 4 ps. At 760 K it is 1.65 ± 0.32 mPa s, from 1.4 to 2.8 ps.
